# Thermal conductivity of the lattice: LuGa2W3, polymorph S1

The DFT runs are in VASP (r²SCAN+rVV10).

LuGa2W3 is treated as an alloy, with no charges.

The phonons here are calculated in the learned interatomic potential that was used for the structure search.

Phonons carry heat in two ways. Each mode travels as a particle until it is scattered, which gives κ = Σ c·v·v·τ/V from its heat capacity c, group velocity v and lifetime τ. Where branches lie closer together than their widths, heat also passes between them like a wave. That second part, the coherence, comes from the terms of the Green–Kubo formula that join two different branches at one wave vector, each weighted by a Lorentzian of their difference in frequency with the sum of their widths. It is negligible in simple crystals, but its share grows with temperature, and it can dominate in large or soft cells. Both need the modes' widths, and so the cubic part of the energy.

## Polymorph S1

The structure (24 atoms in the primitive cell) is at rest in the potential, and its harmonic constants come from a supercell of 2376 atoms.

### How anharmonic it is

Six supercells were drawn at each temperature from the harmonic phonons' own distribution of displacements, with zero-point motion and without modes under 0.3 THz. The measure is the rms of the force that the harmonic constants miss, over the rms of the whole force. The test's supercell is smaller than the phonons', and has harmonic constants of its own. Perturbation theory is taken here to be rough where that passes 0.4.

| T (K) | All atoms | Ga | Lu | W |
| --- | --- | --- | --- | --- |
| 100 | 0.079 | 0.107 | 0.086 | 0.066 |
| 300 | 0.124 | 0.157 | 0.138 | 0.107 |
| 600 | 0.182 | 0.248 | 0.186 | 0.149 |

### Third-order force constants

Each atom of the primitive cell was moved by ±0.03 Å along each axis, together with each atom within 5.58 Å of it, in a supercell of 144 atoms. That took 43,200 supercells. From the force F on a third atom, Φ = −[F(+,+) − F(+,−) − F(−,+) + F(−,−)]/(4h²), where h is the step. The constants were kept for the 31,212 ordered sets of three atoms, the first in the primitive cell, that all lie within that range of one another. They should not depend on the order of the three, and averaging over the orders changed them by 1.49%. They should also sum to zero over any one atom, since moving the whole crystal costs nothing. The cut-off breaks that rule slightly, and restoring it changed them by 2.88%.

### Widths

A mode decays into two others, or merges with one, at a rate given by the golden rule, and its width is that rate over 2π. The sum runs over a mesh of 264 wave vectors, of which 78 are distinct, with tetrahedra for the conservation of energy. Natural isotopes add a width that doesn't depend on temperature. Widths here are full widths in THz, and a lifetime is τ = 1/(2π × width). These are the optical modes at Γ. The rule fails for a mode that is wider than its frequency, and overstates the isotopes' width in a flat branch.

| Mode | THz | Width at 100 K | 300 K | 600 K | From isotopes | Lifetime at 300 K (ps) |
| --- | --- | --- | --- | --- | --- | --- |
| 4 | 1.67 | 0.0031 | 0.0125 | 0.0258 | 0.0000 | 12.7 |
| 5 | 1.78 | 0.0029 | 0.0118 | 0.0244 | 0.0000 | 13.4 |
| 6 | 1.80 | 0.0027 | 0.0108 | 0.0223 | 0.0000 | 14.7 |
| 7 | 2.02 | 0.0040 | 0.0155 | 0.0318 | 0.0001 | 10.2 |
| 8 | 2.07 | 0.0162 | 0.0589 | 0.1200 | 0.0000 | 2.70 |
| 9 | 2.44 | 0.0080 | 0.0291 | 0.0593 | 0.0001 | 5.47 |
| 10 | 2.56 | 0.0085 | 0.0321 | 0.0657 | 0.0002 | 4.93 |
| 11 | 2.75 | 0.0042 | 0.0161 | 0.0331 | 0.0001 | 9.84 |
| 12 | 2.81 | 0.0022 | 0.0080 | 0.0164 | 0.0000 | 19.8 |
| 13 | 2.87 | 0.0046 | 0.0184 | 0.0379 | 0.0002 | 8.57 |
| 14 | 2.88 | 0.0061 | 0.0228 | 0.0466 | 0.0009 | 6.73 |
| 15 | 2.90 | 0.0033 | 0.0129 | 0.0266 | 0.0003 | 12.0 |
| 16 | 3.09 | 0.0050 | 0.0200 | 0.0413 | 0.0009 | 7.60 |
| 17 | 3.35 | 0.0035 | 0.0129 | 0.0264 | 0.0001 | 12.2 |
| 18 | 3.53 | 0.0057 | 0.0214 | 0.0439 | 0.0002 | 7.37 |
| 19 | 3.57 | 0.0027 | 0.0100 | 0.0204 | 0.0000 | 15.9 |
| 20 | 3.72 | 0.0023 | 0.0084 | 0.0172 | 0.0005 | 17.9 |
| 21 | 3.74 | 0.0034 | 0.0128 | 0.0263 | 0.0004 | 12.1 |
| 22 | 3.79 | 0.0045 | 0.0166 | 0.0340 | 0.0001 | 9.49 |
| 23 | 3.81 | 0.0031 | 0.0115 | 0.0236 | 0.0004 | 13.3 |
| 24 | 3.88 | 0.0041 | 0.0155 | 0.0317 | 0.0007 | 9.84 |
| 25 | 3.91 | 0.0029 | 0.0105 | 0.0214 | 0.0008 | 14.1 |
| 26 | 3.98 | 0.0033 | 0.0121 | 0.0248 | 0.0006 | 12.5 |
| 27 | 4.04 | 0.0019 | 0.0070 | 0.0143 | 0.0004 | 21.4 |
| 28 | 4.06 | 0.0011 | 0.0040 | 0.0081 | 0.0013 | 30.0 |
| 29 | 4.07 | 0.0011 | 0.0039 | 0.0080 | 0.0012 | 31.0 |
| 30 | 4.15 | 0.0036 | 0.0128 | 0.0261 | 0.0010 | 11.5 |
| 31 | 4.19 | 0.0034 | 0.0119 | 0.0242 | 0.0011 | 12.2 |
| 32 | 4.19 | 0.0040 | 0.0133 | 0.0270 | 0.0010 | 11.1 |
| 33 | 4.31 | 0.0368 | 0.1093 | 0.2187 | 0.0013 | 1.44 |
| 34 | 4.42 | 0.0053 | 0.0167 | 0.0338 | 0.0003 | 9.37 |
| 35 | 4.50 | 0.0193 | 0.0563 | 0.1124 | 0.0027 | 2.70 |
| 36 | 4.52 | 0.0149 | 0.0431 | 0.0859 | 0.0010 | 3.61 |
| 37 | 4.57 | 0.0026 | 0.0088 | 0.0179 | 0.0008 | 16.5 |
| 38 | 4.57 | 0.0023 | 0.0077 | 0.0157 | 0.0007 | 18.9 |
| 39 | 4.63 | 0.0494 | 0.1394 | 0.2773 | 0.0042 | 1.11 |
| 40 | 4.71 | 0.0060 | 0.0172 | 0.0343 | 0.0012 | 8.63 |
| 41 | 4.75 | 0.0052 | 0.0150 | 0.0299 | 0.0012 | 9.81 |
| 42 | 4.85 | 0.0127 | 0.0352 | 0.0699 | 0.0004 | 4.47 |
| 43 | 4.95 | 0.0012 | 0.0037 | 0.0075 | 0.0007 | 36.2 |
| 44 | 4.98 | 0.0019 | 0.0056 | 0.0113 | 0.0016 | 22.2 |
| 45 | 5.15 | 0.0092 | 0.0256 | 0.0509 | 0.0009 | 6.01 |
| 46 | 5.27 | 0.0063 | 0.0180 | 0.0360 | 0.0004 | 8.63 |
| 47 | 5.31 | 0.0036 | 0.0104 | 0.0207 | 0.0003 | 14.9 |
| 48 | 5.35 | 0.0044 | 0.0122 | 0.0241 | 0.0005 | 12.6 |
| 49 | 5.37 | 0.0037 | 0.0106 | 0.0211 | 0.0007 | 14.1 |
| 50 | 5.38 | 0.0037 | 0.0106 | 0.0211 | 0.0008 | 14.0 |
| 51 | 5.40 | 0.0082 | 0.0229 | 0.0456 | 0.0005 | 6.78 |
| 52 | 5.58 | 0.0053 | 0.0148 | 0.0293 | 0.0032 | 8.85 |
| 53 | 5.60 | 0.0055 | 0.0154 | 0.0305 | 0.0035 | 8.45 |
| 54 | 5.60 | 0.0050 | 0.0141 | 0.0280 | 0.0007 | 10.8 |
| 55 | 5.61 | 0.0048 | 0.0131 | 0.0260 | 0.0008 | 11.5 |
| 56 | 5.71 | 0.0129 | 0.0381 | 0.0763 | 0.0014 | 4.03 |
| 57 | 5.87 | 0.0214 | 0.0670 | 0.1349 | 0.0031 | 2.27 |
| 58 | 5.93 | 0.0173 | 0.0498 | 0.0994 | 0.0068 | 2.81 |
| 59 | 5.94 | 0.0228 | 0.0673 | 0.1347 | 0.0040 | 2.23 |
| 60 | 6.05 | 0.0214 | 0.0738 | 0.1500 | 0.0075 | 1.96 |
| 61 | 6.09 | 0.0186 | 0.0515 | 0.1022 | 0.0034 | 2.90 |
| 62 | 6.13 | 0.0090 | 0.0247 | 0.0490 | 0.0009 | 6.21 |
| 63 | 6.13 | 0.0237 | 0.0755 | 0.1524 | 0.0053 | 1.97 |
| 64 | 6.63 | 0.0082 | 0.0214 | 0.0422 | 0.0004 | 7.31 |
| 65 | 6.66 | 0.0098 | 0.0260 | 0.0513 | 0.0099 | 4.44 |
| 66 | 6.67 | 0.0091 | 0.0240 | 0.0474 | 0.0092 | 4.80 |
| 67 | 6.94 | 0.0263 | 0.0672 | 0.1322 | 0.0321 | 1.60 |
| 68 | 7.00 | 0.0401 | 0.1028 | 0.2022 | 0.0013 | 1.53 |
| 69 | 8.16 | 0.0239 | 0.0589 | 0.1152 | 0.1077 | 0.955 |
| 70 | 8.19 | 0.0291 | 0.0718 | 0.1404 | 0.2342 | 0.520 |
| 71 | 8.21 | 0.0306 | 0.0756 | 0.1478 | 0.0953 | 0.931 |
| 72 | 8.22 | 0.0325 | 0.0803 | 0.1570 | 0.1192 | 0.798 |

Over the whole mesh at 300 K, with the branches numbered by frequency and the means weighted by heat capacity:

| Branch | Mean THz | Heat capacity (kJ/(m³ K)) | Mean speed (km/s) | Mean width (THz) | Particle conductivity (mW/(m K)) |
| --- | --- | --- | --- | --- | --- |
| 1 | 1.68 | 33.0 | 1.511 | 0.0143 | 1011.8 |
| 2 | 1.76 | 33.0 | 1.607 | 0.0159 | 931.4 |
| 3 | 1.97 | 32.9 | 1.244 | 0.0210 | 784.7 |
| 4 | 2.07 | 33.0 | 0.924 | 0.0229 | 193.5 |
| 5 | 2.20 | 33.0 | 0.845 | 0.0286 | 154.3 |
| 6 | 2.27 | 33.0 | 0.533 | 0.0353 | 39.3 |
| 7 | 2.34 | 33.0 | 0.549 | 0.0300 | 41.1 |
| 8 | 2.39 | 32.9 | 0.695 | 0.0255 | 70.0 |
| 9 | 2.54 | 32.9 | 0.747 | 0.0196 | 78.3 |
| 10 | 2.62 | 32.9 | 0.729 | 0.0181 | 87.6 |
| 11 | 2.78 | 32.8 | 0.996 | 0.0156 | 181.4 |
| 12 | 2.88 | 32.8 | 0.805 | 0.0143 | 120.0 |
| 13 | 3.01 | 32.7 | 0.801 | 0.0126 | 108.3 |
| 14 | 3.07 | 32.7 | 0.787 | 0.0124 | 116.8 |
| 15 | 3.15 | 32.6 | 0.773 | 0.0126 | 116.1 |
| 16 | 3.29 | 32.6 | 0.890 | 0.0135 | 142.0 |
| 17 | 3.41 | 32.5 | 0.801 | 0.0140 | 125.9 |
| 18 | 3.49 | 32.5 | 0.733 | 0.0139 | 105.2 |
| 19 | 3.57 | 32.4 | 0.724 | 0.0141 | 108.5 |
| 20 | 3.64 | 32.4 | 0.693 | 0.0145 | 88.5 |
| 21 | 3.71 | 32.4 | 0.684 | 0.0139 | 87.2 |
| 22 | 3.77 | 32.3 | 0.638 | 0.0140 | 74.7 |
| 23 | 3.84 | 32.3 | 0.554 | 0.0136 | 67.7 |
| 24 | 3.90 | 32.3 | 0.468 | 0.0137 | 47.5 |
| 25 | 3.95 | 32.2 | 0.520 | 0.0135 | 50.7 |
| 26 | 4.01 | 32.2 | 0.557 | 0.0116 | 69.5 |
| 27 | 4.07 | 32.2 | 0.443 | 0.0116 | 43.7 |
| 28 | 4.12 | 32.2 | 0.445 | 0.0120 | 43.9 |
| 29 | 4.17 | 32.1 | 0.418 | 0.0133 | 33.2 |
| 30 | 4.20 | 32.1 | 0.394 | 0.0141 | 28.4 |
| 31 | 4.24 | 32.1 | 0.413 | 0.0160 | 25.1 |
| 32 | 4.27 | 32.1 | 0.413 | 0.0166 | 23.1 |
| 33 | 4.32 | 32.0 | 0.475 | 0.0221 | 27.6 |
| 34 | 4.36 | 32.0 | 0.399 | 0.0235 | 20.4 |
| 35 | 4.42 | 32.0 | 0.395 | 0.0250 | 18.4 |
| 36 | 4.46 | 32.0 | 0.415 | 0.0368 | 17.3 |
| 37 | 4.50 | 31.9 | 0.355 | 0.0428 | 10.1 |
| 38 | 4.55 | 31.9 | 0.425 | 0.0419 | 15.5 |
| 39 | 4.60 | 31.9 | 0.382 | 0.0477 | 12.6 |
| 40 | 4.64 | 31.9 | 0.467 | 0.0348 | 24.8 |
| 41 | 4.70 | 31.8 | 0.466 | 0.0308 | 25.9 |
| 42 | 4.74 | 31.8 | 0.470 | 0.0214 | 28.9 |
| 43 | 4.80 | 31.7 | 0.508 | 0.0203 | 34.5 |
| 44 | 4.85 | 31.7 | 0.554 | 0.0204 | 45.2 |
| 45 | 4.94 | 31.7 | 0.713 | 0.0169 | 82.2 |
| 46 | 5.02 | 31.6 | 0.538 | 0.0192 | 45.8 |
| 47 | 5.11 | 31.5 | 0.535 | 0.0178 | 38.4 |
| 48 | 5.19 | 31.5 | 0.569 | 0.0186 | 42.0 |
| 49 | 5.38 | 31.4 | 0.853 | 0.0192 | 82.2 |
| 50 | 5.55 | 31.2 | 0.613 | 0.0206 | 47.5 |
| 51 | 5.62 | 31.2 | 0.452 | 0.0237 | 19.8 |
| 52 | 5.66 | 31.2 | 0.440 | 0.0283 | 17.6 |
| 53 | 5.71 | 31.1 | 0.435 | 0.0302 | 13.3 |
| 54 | 5.75 | 31.1 | 0.401 | 0.0340 | 9.7 |
| 55 | 5.82 | 31.0 | 0.386 | 0.0377 | 12.0 |
| 56 | 5.87 | 31.0 | 0.421 | 0.0383 | 12.1 |
| 57 | 5.95 | 30.9 | 0.311 | 0.0472 | 6.1 |
| 58 | 5.99 | 30.9 | 0.222 | 0.0522 | 3.4 |
| 59 | 6.02 | 30.9 | 0.252 | 0.0504 | 2.7 |
| 60 | 6.06 | 30.8 | 0.252 | 0.0492 | 3.7 |
| 61 | 6.16 | 30.8 | 0.336 | 0.0462 | 6.0 |
| 62 | 6.24 | 30.7 | 0.484 | 0.0462 | 10.4 |
| 63 | 6.36 | 30.6 | 0.510 | 0.0384 | 12.9 |
| 64 | 6.49 | 30.5 | 0.404 | 0.0344 | 9.1 |
| 65 | 6.63 | 30.4 | 0.403 | 0.0511 | 5.6 |
| 66 | 6.68 | 30.3 | 0.376 | 0.0479 | 5.5 |
| 67 | 6.85 | 30.2 | 0.250 | 0.1021 | 2.0 |
| 68 | 6.87 | 30.2 | 0.236 | 0.0884 | 1.6 |
| 69 | 8.17 | 29.0 | 0.042 | 0.2556 | 0.0 |
| 70 | 8.18 | 29.0 | 0.056 | 0.2483 | 0.0 |
| 71 | 8.22 | 28.9 | 0.080 | 0.1817 | 0.1 |
| 72 | 8.23 | 28.9 | 0.072 | 0.1678 | 0.1 |

The heat capacity comes to 2.28 MJ/(m³ K), and the last column to 5.97 W/(m K). The mean mode moves at 0.55 km/s and has a width of 0.036 THz, against a mean spacing between branches of 8.27/72 = 0.11 THz. Weighted by the particle conductivity, the median speed is 1.88 km/s, the median lifetime 15 ps and the median mean free path 27 nm.

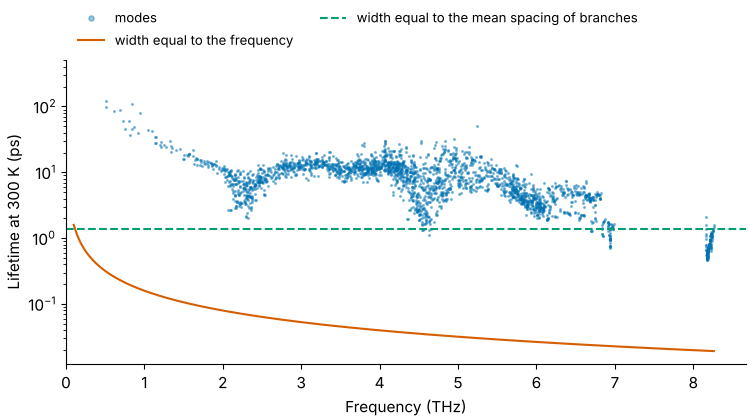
The lifetimes at 300 K of 2,500 modes of S1, picked at random from the mesh's distinct wave vectors. Modes below the dashed line overlap their neighbours, as do some above it where branches crowd. Below the solid line a mode would hardly oscillate, and none of those drawn lies there.

### The conductivity

Conductivities are in W/(m K). x, y and z are the Cartesian axes in which the conventional cell's unit vectors are a = (1.000, 0.000, 0.000), b = (0.000, 1.000, 0.000), c = (−0.114, 0.000, 0.993).

| T (K) | xx | yy | zz | yz | xz | xy | Mean as particles | Mean between branches | Mean in total | Width ÷ frequency, capped at 100%, mean by heat capacity |
| --- | --- | --- | --- | --- | --- | --- | --- | --- | --- | --- |
| 50 | 70.452 | 67.947 | 24.675 | 0.000 | 0.759 | 0.000 | 54.274 | 0.084 | 54.358 | 0.1% |
| 100 | 25.559 | 24.805 | 8.078 | 0.000 | 0.196 | 0.000 | 19.258 | 0.222 | 19.480 | 0.2% |
| 150 | 16.414 | 15.907 | 5.016 | 0.000 | 0.114 | 0.000 | 12.167 | 0.279 | 12.446 | 0.3% |
| 200 | 12.314 | 11.904 | 3.715 | 0.000 | 0.081 | 0.000 | 9.002 | 0.309 | 9.311 | 0.4% |
| 300 | 8.373 | 8.048 | 2.513 | 0.000 | 0.052 | 0.000 | 5.973 | 0.339 | 6.311 | 0.6% |
| 400 | 6.427 | 6.144 | 1.940 | 0.000 | 0.037 | 0.000 | 4.483 | 0.354 | 4.837 | 0.8% |
| 500 | 5.258 | 5.003 | 1.604 | 0.000 | 0.029 | 0.000 | 3.592 | 0.363 | 3.955 | 1.0% |
| 600 | 4.476 | 4.242 | 1.384 | 0.000 | 0.024 | 0.000 | 2.997 | 0.369 | 3.367 | 1.2% |
| 750 | 3.688 | 3.479 | 1.167 | 0.000 | 0.018 | 0.000 | 2.402 | 0.376 | 2.778 | 1.5% |
| 900 | 3.158 | 2.969 | 1.024 | 0.000 | 0.015 | 0.000 | 2.005 | 0.379 | 2.384 | 1.8% |

At 300 K the principal values are 2.51, 8.05 and 8.37, and the terms between branches give 5% of the mean. From 300 to 600 K the mean goes as T to the power −0.91, where particles with a classical heat capacity would give −1. The value at 50 K hangs on few modes, and is the least sure.

With the heat capacity C, the mean conductivity gives the diffusivity κ/C, which sets how fast a change of temperature spreads, and the effusivity √(κC), which sets how much heat a surface takes up.

| T (K) | κ (W/(m K)) | C (MJ/(m³ K)) | Diffusivity (mm²/s) | Effusivity (W √s/(m² K)) |
| --- | --- | --- | --- | --- |
| 100 | 19.5 | 1.61 | 12.1 | 5610 |
| 300 | 6.31 | 2.28 | 2.76 | 3800 |
| 600 | 3.37 | 2.37 | 1.42 | 2820 |

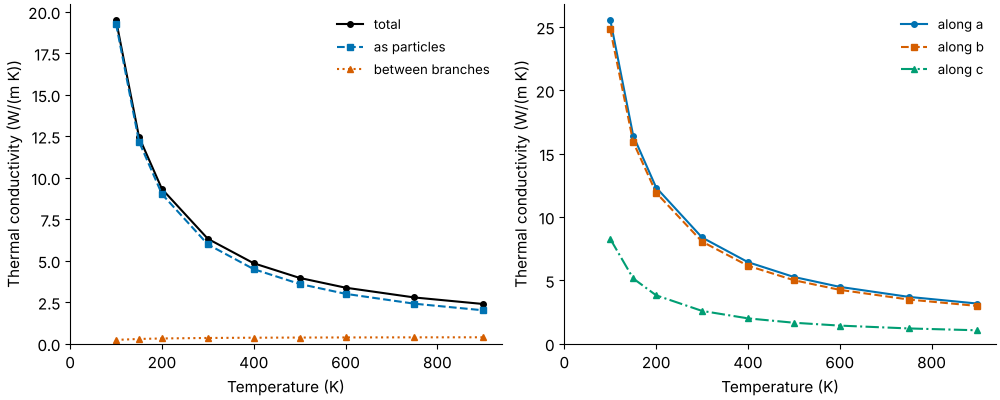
The lattice's thermal conductivity of S1, from the first run (on a mesh, with Lorentzian lines), as the mean over directions with its two parts (left), and in total along the conventional cell's axes (right).

### Which phonons carry it

| Frequency (THz) | Particle conductivity at 300 K (mW/(m K)) |
| --- | --- |
| 0.00 to 0.41 | 0.0 |
| 0.41 to 0.83 | 631.3 |
| 0.83 to 1.24 | 958.6 |
| 1.24 to 1.65 | 732.8 |
| 1.65 to 2.07 | 632.2 |
| 2.07 to 2.48 | 302.7 |
| 2.48 to 2.90 | 400.9 |
| 2.90 to 3.31 | 495.3 |
| 3.31 to 3.72 | 529.7 |
| 3.72 to 4.14 | 399.8 |
| 4.14 to 4.55 | 216.4 |
| 4.55 to 4.96 | 216.8 |
| 4.96 to 5.38 | 213.8 |
| 5.38 to 5.79 | 157.4 |
| 5.79 to 6.20 | 37.6 |
| 6.20 to 6.62 | 38.1 |
| 6.62 to 7.03 | 9.2 |
| 7.03 to 7.44 | 0.0 |
| 7.44 to 7.86 | 0.0 |
| 7.86 to 8.27 | 0.2 |

| Mean free path up to (nm) | Share of the particle conductivity |
| --- | --- |
| 0.96 | 0.2% |
| 1.9 | 1.2% |
| 3.9 | 4.4% |
| 7.7 | 13.3% |
| 15 | 30.7% |
| 31 | 53.5% |
| 62 | 71.9% |
| 124 | 82.4% |
| 247 | 91.7% |

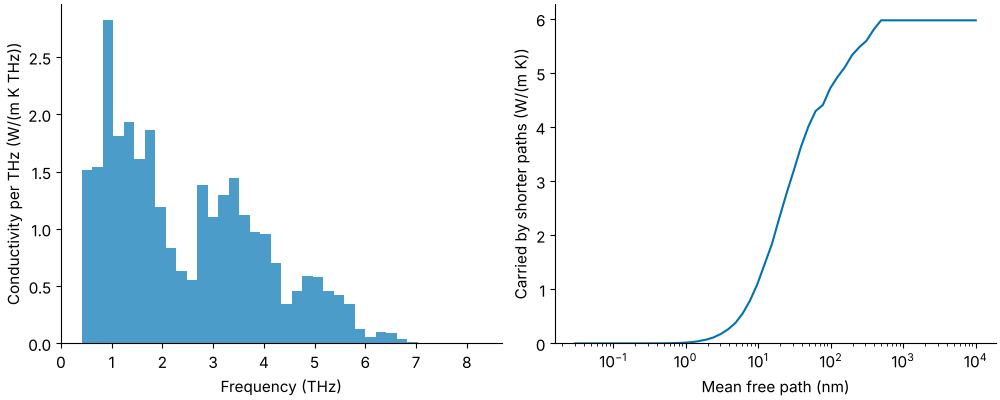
Which phonons of S1 carry the particle part of the conductivity at 300 K, by frequency (left) and accumulated over mean free path (right). Half of it comes from under 2.1 THz, and half from paths shorter than 27 nm.

Walls a distance L apart add a rate of about v/L to each mode. This is the mean conductivity with them, taking the terms between branches as unchanged, beside that of an isotopically pure crystal.

| T (K) | Large crystal | L = 10 nm | L = 30 nm | L = 100 nm | L = 1,000 nm | No isotopes |
| --- | --- | --- | --- | --- | --- | --- |
| 100 | 19.5 | 2.38 | 4.76 | 8.58 | 15.8 | 20.5 |
| 300 | 6.31 | 2.13 | 3.31 | 4.56 | 5.95 | 6.48 |
| 600 | 3.37 | 1.66 | 2.26 | 2.80 | 3.27 | 3.41 |

### Convergence

At 300 K, as means over directions in W/(m K):

| Run | Wave vectors | Range of the constants (Å) | As particles | Between branches | Total |
| --- | --- | --- | --- | --- | --- |
| Main | 264 | 5.58 | 5.973 | 0.339 | 6.311 |
| Coarser mesh | 80 | 5.58 | 5.312 | 0.495 | 5.807 |
| Coarser mesh and shorter range | 80 | 4.53 | 5.762 | 0.510 | 6.273 |

The bar below also uses the test against r²SCAN+rVV10 that was made for the thermal expansion, in which the potential's harmonic forces were 0.99 times DFT's, and its anharmonic ones 0.99 times.

The runs' differences give an error bar on the mean at 300 K. Where the finer mesh gives more, what a mesh misses is taken to go as its spacing. The particle part goes as the harmonic constants to the power 3.5, over the square of the cubic ones, and the coherence roughly as the root of the harmonic ones. Scaling each set to match DFT's forces gives the last two rows.

| Source | Arithmetic | Change (W/(m K)) |
| --- | --- | --- |
| Mesh, carried on to an endless one | (6.311 − 5.807)/(∛(264/80) − 1) | 1.031 |
| Range of the constants | 6.273 − 5.807 | 0.466 |
| The potential against DFT, in the particle part | 5.973 × (0.99²/0.99^3.5 − 1) | 0.091 |
| The potential against DFT, in the coherence | 0.339 × (1/√0.99 − 1) | 0.002 |

The root of the sum of their squares is 1.135 W/(m K).

A finite mesh misses the longest sound waves, and relaxation times treat collisions that keep the crystal momentum as if they resisted the flow. Both tend to make the value too low, and leaving out four-phonon scattering and defects makes it too high.

## The polymorph's values

At 300 K the mean is 6.3 ± 1.1 W/(m K). That bar is the mean's alone, and covers the mesh and the range of the third-order constants, and the potential's difference from DFT. It doesn't cover the harmonic supercell's size, four-phonon scattering, the shift of frequencies with temperature or defects, which may matter more.

At 300 K S1 conducts 8.37, 8.05 and 2.58 W/(m K) along its conventional axes a, b and c. Half of its particle part comes from mean free paths under 27 nm, and grains of 30 nm would bring the mean down to 3.31 W/(m K).

A screw axis or glide plane pairs bands on the zone's faces. Where the mesh has points there, their heat can be counted as coherence, so that share may be too high and the particle part too low. The total is hardly affected, but the figures for grains and free paths rest on the particle part. This is the lattice's part alone. If it is a metal, as in the DFT that relaxed it, the electrons carry heat too and scatter the phonons, and both are left out. The values are for a perfect crystal, and assume that the phase survives at each temperature.


